# Inelastic neutron scattering: Ta3Al5Te12N2, polymorph S1

The nominal charges in Ta3Al5Te12N2 are Ta +5, Al +3, Te -2 and N -3.

The phonons here are calculated in the learned interatomic potential that was used for the structure search.

A neutron that creates a phonon loses that phonon's energy, so the scattering at each momentum transfer Q maps the spectrum. For one mode of angular frequency ω and eigenvector e, the strength is |Σ b·exp(−Q·U·Q/2)·(Q·e)/√m|²·(n + 1)·ħ/(2ω). Σ runs over the primitive cell's N atoms, b is the natural element's coherent scattering length in pymatgen's table, U the atom's mean square displacement, m its mass and n the mode's occupation. The dynamical matrix is taken at Q with the atoms' positions in its phases, so e already holds the phase factor through which the atoms interfere. S(Q, E) is the sum of the strengths in an energy bin, averaged over the directions of Q, and divided by N and by the bin's width. Modes under 0.1 THz are left out.

## Polymorph S1

The phonons are the learned potential's, from a supercell of 1452 atoms. In each of 40 shells of Q, 0.25 1/Å thick, 100 vectors were drawn at random. The table gives S(Q, E) in thousandths of fm² per meV and atom, averaged over ranges of Q in 1/Å. Empty rows are skipped. Below the optical modes the scattering comes from few of the vectors, and is the least sure. Warming fills the low modes, but its thermal factor also weakens every one-phonon line, so the warm spectrum can lie under the cold one at high energies.

| Energy (meV) | 20 K, Q 0 to 2 | 20 K, Q 2 to 4 | 20 K, Q 4 to 6 | 20 K, Q 6 to 8 | 20 K, Q 8 to 10 | 300 K, Q 2 to 10 |
| --- | --- | --- | --- | --- | --- | --- |
| 0.0 to 2.6 | 4.3 | 24.1 | 57.5 | 103.0 | 194.2 | 519.6 |
| 2.6 to 5.2 | 4.4 | 37.7 | 97.1 | 182.7 | 272.1 | 454.5 |
| 5.2 to 7.8 | 3.3 | 32.2 | 85.3 | 153.6 | 231.5 | 272.5 |
| 7.8 to 10.3 | 3.0 | 33.0 | 83.6 | 150.6 | 225.9 | 215.8 |
| 10.3 to 12.9 | 1.8 | 20.9 | 54.6 | 98.6 | 149.6 | 123.0 |
| 12.9 to 15.5 | 1.7 | 17.3 | 44.1 | 82.7 | 126.3 | 90.6 |
| 15.5 to 18.1 | 1.1 | 7.7 | 20.5 | 38.2 | 58.5 | 36.5 |
| 18.1 to 20.7 | 0.9 | 5.5 | 14.7 | 27.8 | 42.6 | 25.4 |
| 20.7 to 23.3 | 1.1 | 5.9 | 15.0 | 27.6 | 43.8 | 22.6 |
| 23.3 to 25.9 | 1.4 | 6.6 | 15.9 | 29.2 | 42.2 | 21.5 |
| 25.9 to 28.4 | 1.7 | 10.6 | 26.0 | 48.0 | 65.7 | 32.5 |
| 28.4 to 31.0 | 1.5 | 8.7 | 25.6 | 44.0 | 62.0 | 27.5 |
| 31.0 to 33.6 | 0.9 | 5.2 | 14.4 | 25.9 | 36.8 | 15.8 |
| 33.6 to 36.2 | 0.5 | 3.1 | 7.9 | 15.0 | 21.0 | 8.8 |
| 36.2 to 38.8 | 1.7 | 10.5 | 27.4 | 49.0 | 72.7 | 30.5 |
| 38.8 to 41.4 | 0.7 | 4.5 | 12.0 | 21.9 | 30.9 | 12.4 |
| 41.4 to 44.0 | 0.7 | 5.1 | 13.1 | 22.9 | 35.3 | 13.5 |
| 44.0 to 46.5 | 1.3 | 9.0 | 23.4 | 39.5 | 59.7 | 23.5 |
| 46.5 to 49.1 | 0.0 | 0.2 | 0.5 | 0.8 | 1.4 | 0.5 |
| 64.6 to 67.2 | 0.2 | 0.8 | 2.0 | 3.6 | 5.4 | 1.8 |
| 69.8 to 72.4 | 0.8 | 4.4 | 12.9 | 21.6 | 32.0 | 13.1 |
| 72.4 to 75.0 | 0.3 | 2.5 | 6.4 | 11.5 | 17.0 | 6.7 |
| 75.0 to 77.6 | 0.4 | 2.2 | 5.0 | 8.8 | 13.5 | 5.3 |
| 85.3 to 87.9 | 1.1 | 7.8 | 20.1 | 38.3 | 56.5 | 21.6 |
| 95.7 to 98.2 | 0.4 | 2.6 | 6.7 | 12.3 | 18.3 | 5.8 |
| 98.2 to 100.8 | 0.4 | 2.8 | 6.5 | 12.2 | 17.2 | 5.6 |
| 113.8 to 116.3 | 0.6 | 3.7 | 9.6 | 16.6 | 26.1 | 7.6 |
| 116.3 to 118.9 | 0.2 | 1.2 | 2.5 | 4.9 | 7.9 | 2.2 |

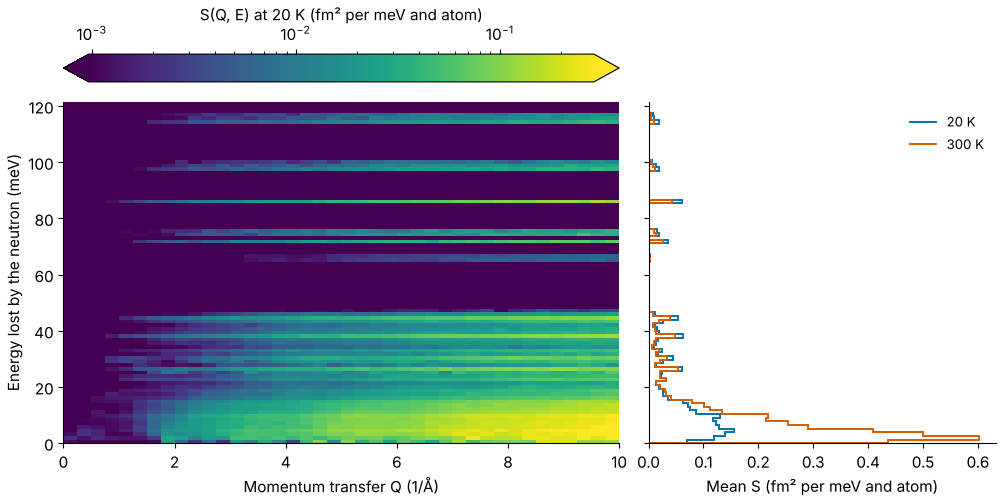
The coherent one-phonon scattering by a powder of S1 at 20 K (left, on a logarithmic scale), and its mean over Q from 2 to 10 1/Å at two temperatures (right). The speckle comes from sampling 100 vectors in each shell of Q.

These are the peaks of the mean spectrum at 20 K. A peak is a bin, 1.29 meV wide, that stands over three combined standard errors above the dip between it and any higher one. The search starts after the first bin that lies wholly above 0.1 THz, and at most the ten highest are listed.

| Energy (meV) | THz | S (fm² per meV and atom) | Standard error of S over ten batches of directions |
| --- | --- | --- | --- |
| 4.5 | 1.09 | 0.1555 | ±0.0024 |
| 9.7 | 2.34 | 0.1300 | ±0.0010 |
| 22.6 | 5.47 | 0.0327 | ±0.0003 |
| 26.5 | 6.41 | 0.0612 | ±0.0014 |
| 30.4 | 7.35 | 0.0438 | ±0.0007 |
| 33.0 | 7.97 | 0.0240 | ±0.0002 |
| 38.1 | 9.22 | 0.0624 | ±0.0011 |
| 44.6 | 10.78 | 0.0539 | ±0.0005 |
| 71.7 | 17.35 | 0.0355 | ±0.0009 |
| 86.0 | 20.79 | 0.0613 | ±0.0011 |

## Limits

The bars cover the sampling alone. Incoherent scattering, absorption, scattering by several phonons and the modes' widths are left out, as is which Q and E an instrument can reach. No separate long-range electric term is added to the phonons, so the splitting of longitudinal from transverse optical modes is missing at Γ and rough near it.
